# The search for the structures of EuAs3W3O18

The nominal charges in EuAs3W3O18 are Eu +3, As +5, W +6 and O -2. A search relaxed 27221 starts, in cells of up to 50 atoms, and found 3153 distinct states, numbered from the lowest. These energies come from a learned interatomic potential, not from DFT, and are for static structures at zero pressure. They are in meV per atom above the lowest state. A structure is given by its space group, its conventional cell in Å and degrees, and one atom of each site, with its Wyckoff position and fractional coordinates. Wave vectors and meshes refer to the primitive cell that was calculated, which isn't always the one printed. An atom's neighbours are those within 1.2 times the distance of its nearest, with each distance scaled by the two atoms' covalent radii, and any within the sum of those radii.

## The course of the search

Of the states, 2 lie within 5 meV/atom of the lowest, 2 within 10, 9 within 25, 149 within 50 and 1962 within 100. After the first search, 3 more lineages each began from starts of their own, and then all were merged. Before the merger the first search ended at +11.3 meV/atom, and the others at +32.2, +23.7 and +23.1. No start reached the lowest state directly: it came from changing or reordering another, so a lower state may well exist. Within 50 meV/atom of it, starts reached 148 states, 41 of them only once and 5 twice. By the Chao1 estimate about 137 more in that range were missed.

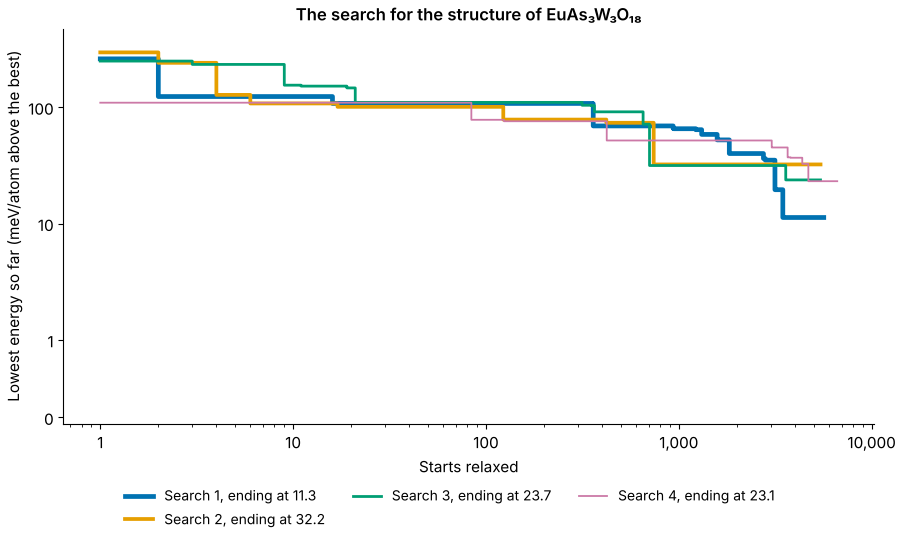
The lowest energy against the number of starts in 4 independent searches, which ended at 11.3, 32.2, 23.7 and 23.1 meV/atom above the lowest state. They were then merged, and 3,960 more starts, not shown, lowered it by 11.3 meV/atom. The energy axis is linear up to 1 meV/atom and logarithmic above.

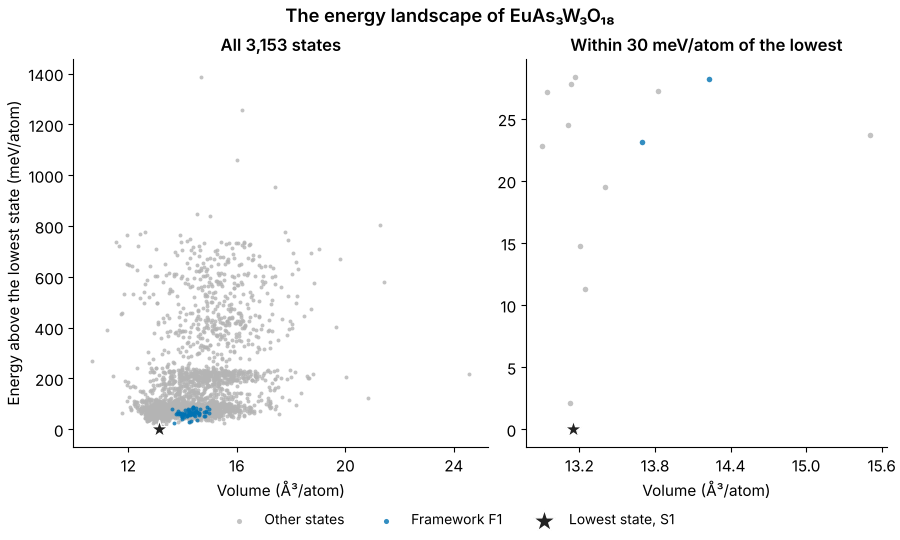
The energy and volume of the 3,153 states that the search relaxed fully, of which 14 lie within 30 meV/atom of the lowest. The lowest, S1, has space group Cc and 13.15 Å³/atom. Only the lower starts were followed to the end, so high states are under-counted. A framework's colour marks any state that loosely matches its geometry, in a cell of any size.

## The low-lying structures

S1, with 50 atoms in the cell that was calculated:
Cc; a 13.405, b 6.429, c 15.282, α 90.0, β 93.5, γ 90.0
Eu 4a 0.340 0.257 0.916
As 4a 0.282 0.999 0.701
As 4a 0.020 0.973 0.752
As 4a 0.019 0.474 0.578
W 4a 0.319 0.493 0.658
W 4a 0.085 0.491 0.805
W 4a 0.091 0.986 0.532
O 4a 0.103 0.283 0.563
O 4a 0.349 0.779 0.695
O 4a 0.101 0.794 0.791
O 4a 0.071 0.691 0.538
O 4a 0.071 0.194 0.788
O 4a 0.332 0.197 0.644
O 4a 0.484 0.031 0.868
O 4a 0.487 0.461 0.959
O 4a 0.409 0.923 0.530
O 4a 0.403 0.435 0.785
O 4a 0.277 0.066 0.804
O 4a 0.189 0.462 0.878
O 4a 0.170 0.957 0.650
O 4a 0.481 0.489 0.643
O 4a 0.294 0.554 0.548
O 4a 0.205 0.486 0.707
O 4a 0.192 0.036 0.968
O 4a 0.012 0.516 0.686
Eu has 8 O at 2.24–2.60 Å; As has 4 O at 1.63–1.72 Å; W has 5 or 6 O at 1.72–2.26 Å (uncounted ones from 2.32).
Volume 13.15 Å³/atom. Energy 0.0 meV/atom.
By those neighbours, no two Eu share an anion; no two As share an anion; the W polyhedra share corners with one another and form isolated groups. All the bonds between cations and anions together form a three-dimensional network.

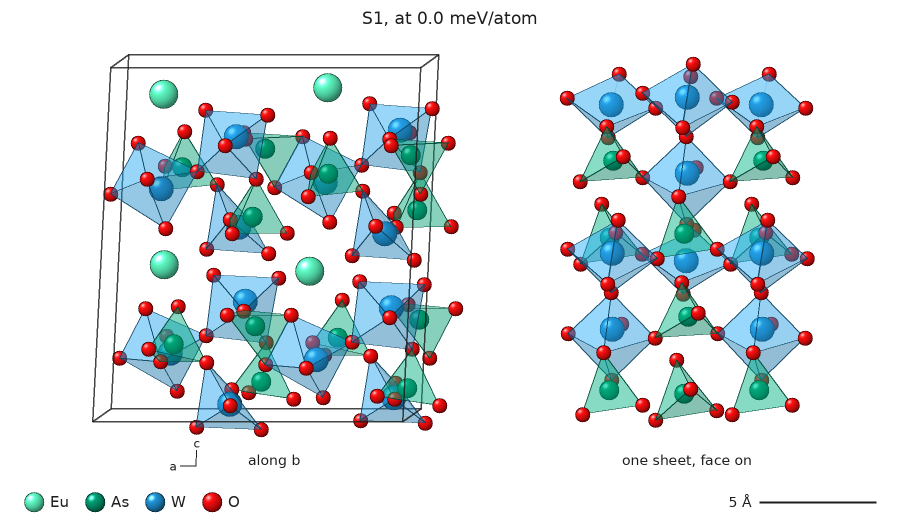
S1, at 0.0 meV/atom, seen along b (left) and as one sheet, face on (right), with its conventional cell outlined. Polyhedra are drawn round As and W, and the bonds of Eu are left out.

S2, with 50 atoms in the cell that was calculated:
C2; a 6.428, b 13.372, c 15.268, α 90.0, β 90.1, γ 90.0
Eu 2b 0.000 0.396 0.500
Eu 2a 0.500 0.422 0.000
As 4c 0.775 0.224 0.663
As 4c 0.277 0.236 0.836
As 4c 0.752 0.468 0.783
W 4c 0.256 0.430 0.739
W 4c 0.263 0.149 0.616
W 4c 0.759 0.173 0.888
O 4c 0.456 0.157 0.875
O 4c 0.552 0.415 0.726
O 4c 0.967 0.138 0.648
O 4c 0.055 0.187 0.870
O 4c 0.560 0.168 0.622
O 4c 0.973 0.400 0.777
O 4c 0.208 0.252 0.548
O 4c 0.317 0.355 0.869
O 4c 0.825 0.331 0.615
O 4c 0.195 0.449 0.630
O 4c 0.282 0.046 0.547
O 4c 0.762 0.047 0.788
O 4c 0.731 0.239 0.770
O 4c 0.686 0.478 0.886
O 4c 0.297 0.077 0.733
O 4c 0.263 0.266 0.727
O 4c 0.278 0.274 0.042
O 4c 0.208 0.070 0.043
Eu has 8 O at 2.25–2.55 Å; As has 4 O at 1.63–1.71 Å; W has 5 or 6 O at 1.73–2.27 Å (uncounted ones from 2.31).
Volume 13.12 Å³/atom. Energy +2.1 meV/atom.
By those neighbours, no two Eu share an anion; no two As share an anion; the W polyhedra share corners with one another and form isolated groups. All the bonds between cations and anions together form a three-dimensional network.

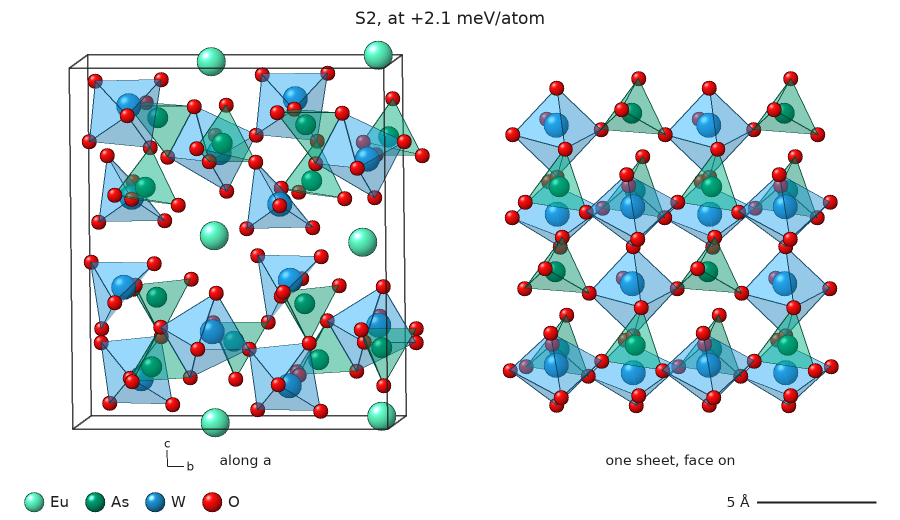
S2, at +2.1 meV/atom, seen along a (left) and as one sheet, face on (right), with its conventional cell outlined. Polyhedra are drawn round As and W, and the bonds of Eu are left out.

S3, with 25 atoms in the cell that was calculated:
P1; a 6.444, b 7.409, c 7.657, α 86.3, β 90.0, γ 65.2
Eu 0.019 0.061 0.168
As 0.337 0.933 0.586
As 0.616 0.413 0.494
As 0.086 0.418 0.846
W 0.815 0.014 0.688
W 0.041 0.550 0.398
W 0.526 0.561 0.932
O 0.811 0.582 0.868
O 0.080 0.069 0.669
O 0.357 0.521 0.400
O 0.246 0.528 0.922
O 0.731 0.576 0.450
O 0.508 0.037 0.655
O 0.080 0.354 0.272
O 0.678 0.355 0.080
O 0.154 0.202 0.955
O 0.761 0.181 0.424
O 0.310 0.939 0.374
O 0.964 0.761 0.251
O 0.422 0.706 0.689
O 0.640 0.332 0.711
O 0.851 0.970 0.913
O 0.945 0.785 0.594
O 0.407 0.766 0.053
O 0.135 0.399 0.632
Eu has 7 O at 2.25–2.54 Å; As has 4 O at 1.63–1.72 Å; W has 5 or 6 O at 1.72–2.26 Å, not counting any longer bonds.
Volume 13.24 Å³/atom. Energy +11.3 meV/atom.
By those neighbours, no two Eu share an anion; no two As share an anion; the W polyhedra share corners with one another and form isolated groups. All the bonds between cations and anions together form a three-dimensional network.

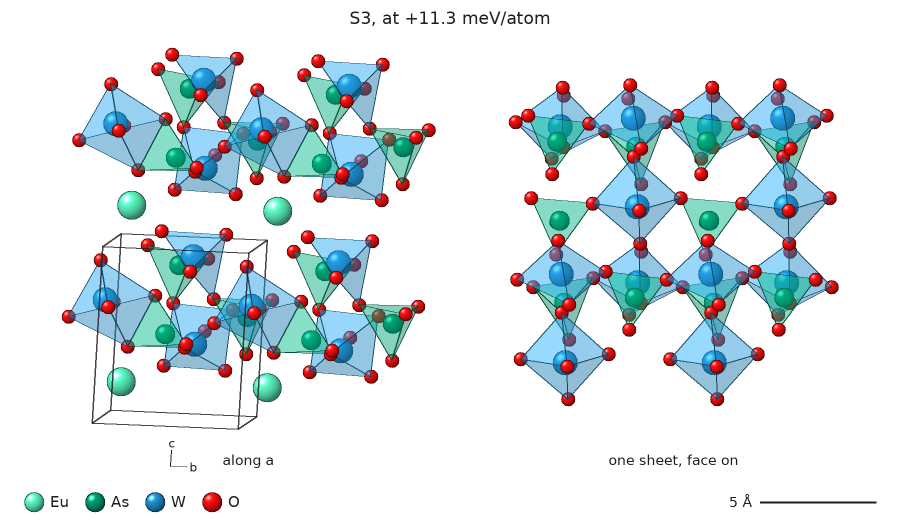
S3, at +11.3 meV/atom, seen along a (left) and as one sheet, face on (right), with its conventional cell outlined. Polyhedra are drawn round As and W, and the bonds of Eu are left out.

S4, with 50 atoms in the cell that was calculated:
C2; a 6.443, b 13.397, c 15.298, α 90.0, β 90.5, γ 90.0
Eu 2b 0.000 0.017 0.500
Eu 2a 0.000 0.047 0.000
As 4c 0.264 0.347 0.338
As 4c 0.735 0.363 0.162
As 4c 0.752 0.096 0.211
W 4c 0.237 0.055 0.263
W 4c 0.755 0.272 0.381
W 4c 0.242 0.297 0.114
O 4c 0.540 0.284 0.140
O 4c 0.948 0.026 0.252
O 4c 0.052 0.288 0.374
O 4c 0.940 0.311 0.116
O 4c 0.459 0.263 0.349
O 4c 0.532 0.043 0.248
O 4c 0.702 0.373 0.448
O 4c 0.704 0.482 0.127
O 4c 0.299 0.451 0.392
O 4c 0.221 0.070 0.376
O 4c 0.777 0.168 0.447
O 4c 0.220 0.173 0.216
O 4c 0.227 0.366 0.230
O 4c 0.769 0.097 0.105
O 4c 0.783 0.206 0.260
O 4c 0.755 0.394 0.271
O 4c 0.707 0.395 0.957
O 4c 0.788 0.192 0.953
Eu has 8 O at 2.27–2.59 Å; As has 4 O at 1.63–1.72 Å; W has 5 O at 1.73–2.16 Å, not counting any longer bonds.
Volume 13.20 Å³/atom. Energy +14.8 meV/atom.
By those neighbours, no two Eu share an anion; no two As share an anion; no two W share an anion. All the bonds between cations and anions together form a three-dimensional network.

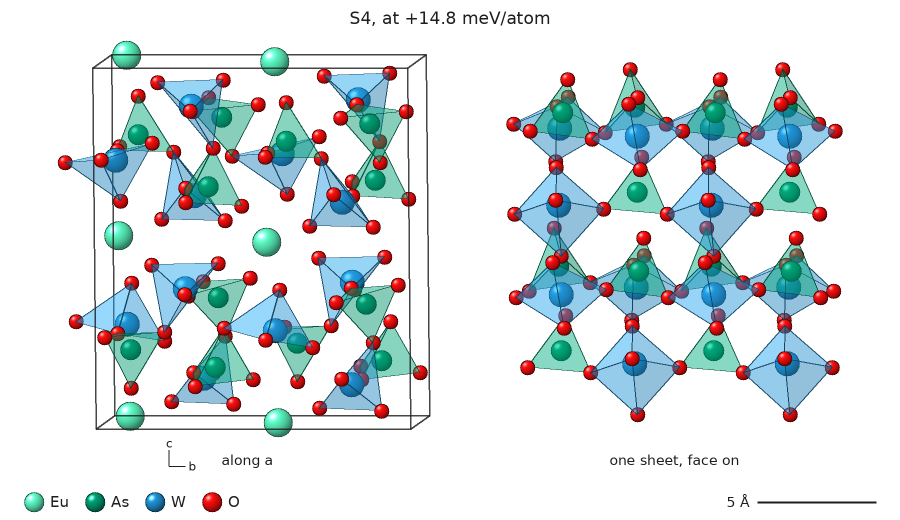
S4, at +14.8 meV/atom, seen along a (left) and as one sheet, face on (right), with its conventional cell outlined. Polyhedra are drawn round As and W, and the bonds of Eu are left out.

S5, with 25 atoms in the cell that was calculated:
P1; a 6.458, b 7.526, c 7.851, α 73.9, β 85.5, γ 66.2
Eu 0.547 0.929 0.143
As 0.345 0.945 0.588
As 0.611 0.449 0.508
As 0.105 0.376 0.853
W 0.802 0.008 0.666
W 0.052 0.584 0.393
W 0.536 0.489 0.940
O 0.847 0.466 0.938
O 0.091 0.019 0.685
O 0.335 0.582 0.451
O 0.231 0.531 0.866
O 0.721 0.615 0.399
O 0.474 0.088 0.622
O 0.143 0.411 0.274
O 0.579 0.253 0.083
O 0.251 0.140 0.959
O 0.738 0.240 0.439
O 0.321 0.975 0.375
O 0.933 0.816 0.232
O 0.496 0.704 0.699
O 0.652 0.327 0.728
O 0.770 0.910 0.891
O 0.898 0.806 0.575
O 0.463 0.658 0.070
O 0.059 0.406 0.637
Eu has 7 O at 2.23–2.54 Å; As has 4 O at 1.64–1.70 Å; W has 5 or 6 O at 1.70–2.23 Å, not counting any longer bonds.
Volume 13.41 Å³/atom. Energy +19.5 meV/atom.
By those neighbours, no two Eu share an anion; no two As share an anion; no two W share an anion. All the bonds between cations and anions together form a three-dimensional network.

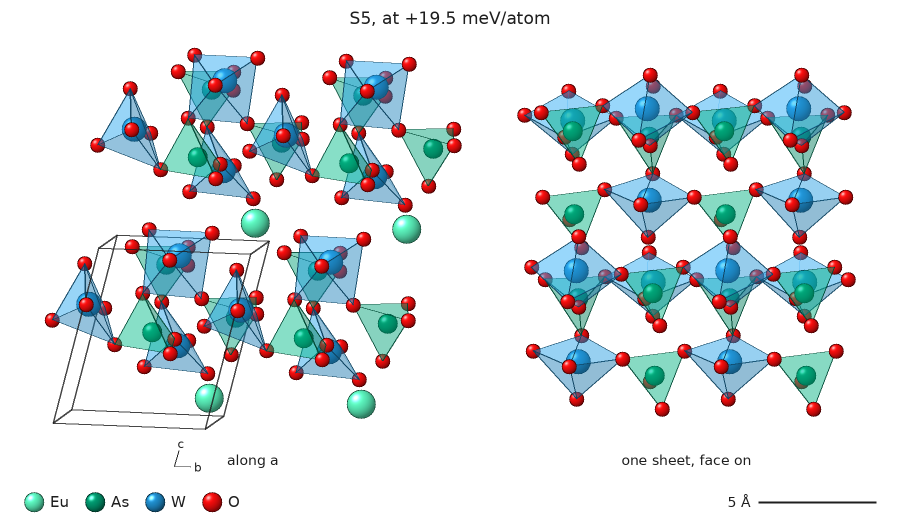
S5, at +19.5 meV/atom, seen along a (left) and as one sheet, face on (right), with its conventional cell outlined. Polyhedra are drawn round As and W, and the bonds of Eu are left out.

S6, with 25 atoms in the cell that was calculated:
Cm; a 7.694, b 13.064, c 6.420, α 90.0, β 90.1, γ 90.0
Eu 2a 0.431 0.000 0.778
As 4b 0.288 0.749 0.999
As 2a 0.679 0.000 0.349
W 2a 0.915 0.000 0.984
W 4b 0.643 0.263 0.509
O 4b 0.227 0.117 0.554
O 4b 0.417 0.285 0.510
O 4b 0.591 0.098 0.485
O 4b 0.658 0.218 0.795
O 2a 0.799 0.000 0.753
O 2a 0.632 0.000 0.090
O 4b 0.666 0.246 0.216
O 4b 0.423 0.650 0.022
O 2a 0.132 0.000 0.913
O 4b 0.381 0.860 0.976
O 2a 0.896 0.000 0.309
Eu has 8 O at 2.26–2.61 Å; As has 4 O at 1.62–1.70 Å; W has 6 O at 1.73–2.28 Å.
Volume 12.91 Å³/atom. Energy +22.8 meV/atom.
By those neighbours, no two Eu share an anion; no two As share an anion; the W polyhedra share corners with one another and form isolated groups and chains. All the bonds between cations and anions together form a three-dimensional network.

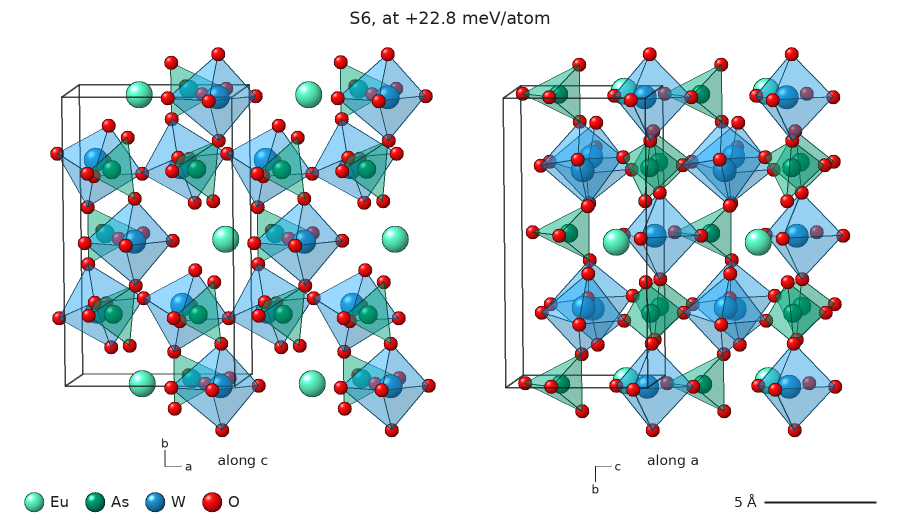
S6, at +22.8 meV/atom, seen along c (left) and along a (right), with its conventional cell outlined. Polyhedra are drawn round As and W, and the bonds of Eu are left out.

S7, with 50 atoms in the cell that was calculated:
P3; a 10.442, b 10.442, c 7.253, α 90.0, β 90.0, γ 120.0
Eu 1c 0.667 0.333 0.578
Eu 1b 0.333 0.667 0.495
As 3d 0.657 0.754 0.224
As 3d 0.571 0.994 0.776
W 3d 0.381 0.263 0.181
W 3d 0.935 0.219 0.821
O 3d 0.928 0.397 0.707
O 3d 0.706 0.928 0.282
O 3d 0.646 0.163 0.349
O 3d 0.155 0.966 0.661
O 3d 0.400 0.264 0.694
O 3d 0.930 0.205 0.298
O 3d 0.201 0.137 0.970
O 3d 0.795 0.267 0.027
O 3d 0.499 0.639 0.320
O 3d 0.517 0.833 0.684
O 3d 0.012 0.589 0.009
O 3d 0.264 0.911 0.989
Eu has 6 or 9 O at 2.28–2.64 Å; As has 4 O at 1.63–1.72 Å; W has 5 or 6 O at 1.69–2.27 Å (uncounted ones from 2.31).
Volume 13.70 Å³/atom. Energy +23.1 meV/atom.
By those neighbours, no two Eu share an anion; no two As share an anion; the W polyhedra share corners with one another and form isolated groups. All the bonds between cations and anions together form a three-dimensional network.

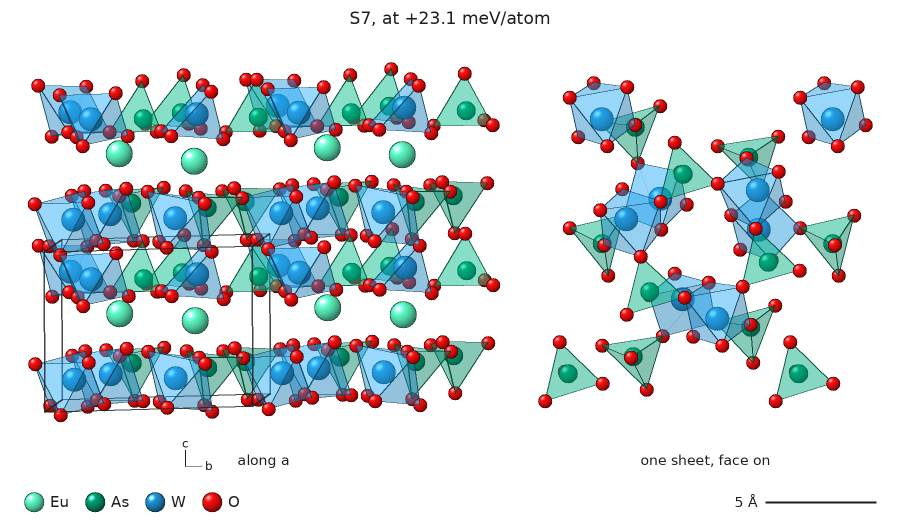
S7, at +23.1 meV/atom, seen along a (left) and as one sheet, face on (right), with its conventional cell outlined. Polyhedra are drawn round As and W, and the bonds of Eu are left out.

S8, with 25 atoms in the cell that was calculated:
P2; a 6.317, b 8.467, c 7.250, α 90.0, β 90.3, γ 90.0
Eu 1c 0.500 0.494 0.000
As 2e 0.217 0.999 0.330
As 1d 0.500 0.392 0.500
W 2e 0.738 0.121 0.231
W 1a 0.000 0.774 0.000
O 2e 0.860 0.826 0.769
O 2e 0.243 0.955 0.550
O 2e 0.562 0.491 0.690
O 2e 0.959 0.144 0.718
O 2e 0.806 0.961 0.083
O 2e 0.712 0.276 0.074
O 2e 0.440 0.064 0.231
O 2e 0.698 0.263 0.446
O 2e 0.199 0.642 0.931
Eu has 6 O at 2.28–2.34 Å; As has 4 O at 1.65–1.71 Å; W has 6 O at 1.74–2.12 Å.
Volume 15.51 Å³/atom. Energy +23.7 meV/atom.
By those neighbours, no two Eu share an anion; no two As share an anion; the W polyhedra share corners with one another and form isolated groups. All the bonds between cations and anions together form a three-dimensional network.

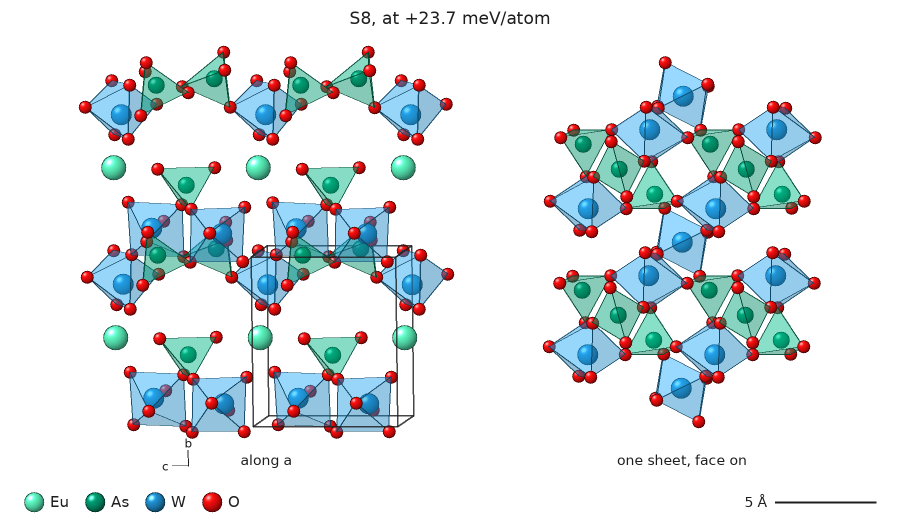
S8, at +23.7 meV/atom, seen along a (left) and as one sheet, face on (right), with its conventional cell outlined. Polyhedra are drawn round As and W, and the bonds of Eu are left out.

S9, with 50 atoms in the cell that was calculated:
P1; a 7.336, b 7.605, c 11.913, α 88.8, β 80.8, γ 88.1
Eu 0.924 0.837 0.030
Eu 0.424 0.838 0.514
As 0.888 0.413 0.173
As 0.270 0.510 0.311
As 0.528 0.151 0.047
As 0.380 0.419 0.675
As 0.764 0.658 0.815
As 0.035 0.159 0.547
W 0.570 0.316 0.409
W 0.414 0.603 0.019
W 0.165 0.068 0.269
W 0.050 0.305 0.905
W 0.924 0.609 0.522
W 0.665 0.097 0.766
O 0.001 0.127 0.411
O 0.878 0.339 0.042
O 0.296 0.592 0.180
O 0.336 0.080 0.129
O 0.052 0.560 0.367
O 0.692 0.344 0.255
O 0.600 0.724 0.046
O 0.296 0.921 0.342
O 0.709 0.049 0.085
O 0.434 0.579 0.384
O 0.898 0.627 0.167
O 0.753 0.756 0.485
O 0.068 0.309 0.216
O 0.333 0.291 0.326
O 0.594 0.090 0.426
O 0.742 0.412 0.472
O 0.015 0.945 0.209
O 0.524 0.369 0.056
O 0.506 0.100 0.911
O 0.393 0.335 0.544
O 0.802 0.599 0.679
O 0.843 0.083 0.628
O 0.548 0.588 0.861
O 0.189 0.338 0.751
O 0.106 0.737 0.542
O 0.785 0.879 0.832
O 0.217 0.052 0.580
O 0.929 0.587 0.888
O 0.397 0.632 0.661
O 0.245 0.762 0.996
O 0.563 0.317 0.724
O 0.848 0.237 0.830
O 0.101 0.087 0.939
O 0.229 0.422 0.959
O 0.526 0.968 0.697
O 0.036 0.377 0.564
Eu has 7 or 8 O at 2.25–2.64 Å (uncounted ones from 2.72); As has 4 O at 1.63–1.73 Å; W has 5 or 6 O at 1.72–2.24 Å (uncounted ones from 2.30).
Volume 13.11 Å³/atom. Energy +24.5 meV/atom.
By those neighbours, no two Eu share an anion; no two As share an anion; the W polyhedra share corners with one another and form isolated groups. All the bonds between cations and anions together form a three-dimensional network.

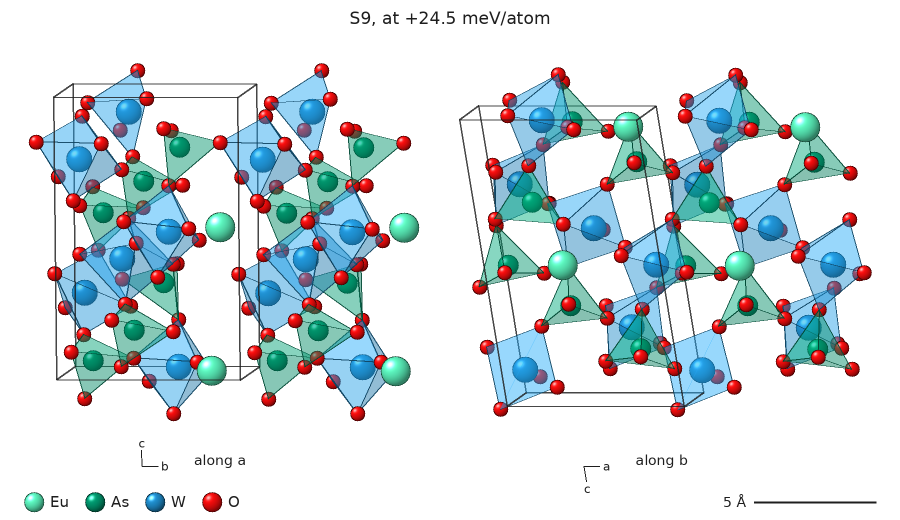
S9, at +24.5 meV/atom, seen along a (left) and along b (right), with its conventional cell outlined. Polyhedra are drawn round As and W, and the bonds of Eu are left out.

S10, with 50 atoms in the cell that was calculated:
Cm; a 7.663, b 13.055, c 12.940, α 90.0, β 90.1, γ 90.0
Eu 2a 0.436 0.000 0.607
Eu 2a 0.426 0.000 0.111
As 4b 0.277 0.250 0.001
As 2a 0.675 0.000 0.825
As 4b 0.281 0.250 0.498
As 2a 0.673 0.000 0.324
W 2a 0.909 0.000 0.506
W 4b 0.701 0.743 0.746
W 2a 0.904 0.000 0.008
W 4b 0.636 0.737 0.245
O 4b 0.237 0.885 0.723
O 4b 0.420 0.716 0.748
O 4b 0.595 0.900 0.756
O 4b 0.653 0.778 0.602
O 2a 0.790 0.000 0.620
O 2a 0.623 0.000 0.952
O 4b 0.657 0.751 0.891
O 4b 0.412 0.350 0.991
O 2a 0.126 0.000 0.543
O 4b 0.378 0.140 0.509
O 2a 0.893 0.000 0.848
O 4b 0.219 0.884 0.223
O 4b 0.408 0.715 0.245
O 4b 0.584 0.901 0.257
O 4b 0.648 0.781 0.102
O 2a 0.783 0.000 0.121
O 2a 0.627 0.000 0.452
O 4b 0.658 0.753 0.391
O 4b 0.414 0.350 0.488
O 2a 0.121 0.000 0.047
O 4b 0.372 0.140 0.014
O 2a 0.892 0.000 0.345
Eu has 8 O at 2.25–2.63 Å (uncounted ones from 2.72); As has 4 O at 1.62–1.70 Å; W has 6 O at 1.72–2.28 Å.
Volume 12.95 Å³/atom. Energy +27.1 meV/atom.
By those neighbours, no two Eu share an anion; no two As share an anion; the W polyhedra share corners with one another and form isolated groups and chains. All the bonds between cations and anions together form a three-dimensional network.

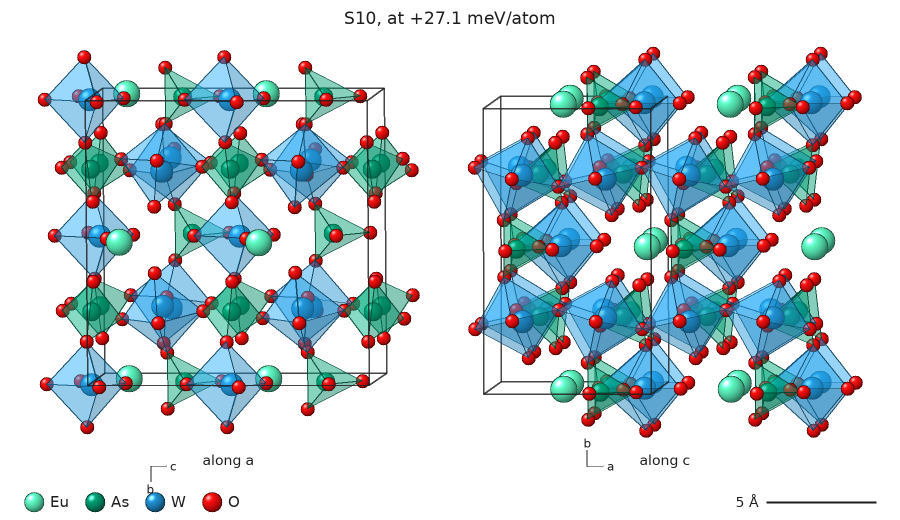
S10, at +27.1 meV/atom, seen along a (left) and along c (right), with its conventional cell outlined. Polyhedra are drawn round As and W, and the bonds of Eu are left out.

S11, with 25 atoms in the cell that was calculated:
P1; a 6.483, b 7.931, c 8.145, α 114.0, β 111.4, γ 93.3
Eu 0.454 0.915 0.874
As 0.693 0.558 0.956
As 0.410 0.986 0.457
As 0.855 0.266 0.353
W 0.232 0.525 0.013
W 0.957 0.990 0.608
W 0.422 0.426 0.456
O 0.122 0.396 0.457
O 0.953 0.524 0.054
O 0.680 0.040 0.637
O 0.729 0.416 0.479
O 0.276 0.007 0.607
O 0.719 0.783 0.000
O 0.867 0.755 0.443
O 0.313 0.400 0.212
O 0.712 0.183 0.112
O 0.355 0.766 0.287
O 0.546 0.507 0.071
O 0.106 0.986 0.837
O 0.548 0.400 0.716
O 0.364 0.129 0.350
O 0.242 0.674 0.905
O 0.106 0.305 0.800
O 0.479 0.672 0.598
O 0.868 0.081 0.404
Eu has 6 O at 2.22–2.48 Å; As has 4 O at 1.64–1.71 Å; W has 6 O at 1.70–2.25 Å.
Volume 13.82 Å³/atom. Energy +27.2 meV/atom.
By those neighbours, no two Eu share an anion; no two As share an anion; the W polyhedra share corners with one another and form isolated groups. All the bonds between cations and anions together form a three-dimensional network.

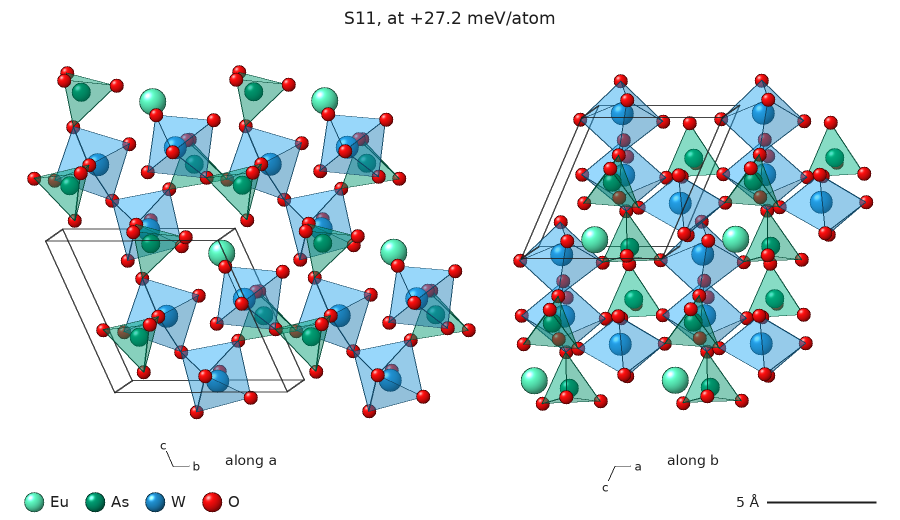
S11, at +27.2 meV/atom, seen along a (left) and along b (right), with its conventional cell outlined. Polyhedra are drawn round As and W, and the bonds of Eu are left out.

S12, with 25 atoms in the cell that was calculated:
P1; a 6.483, b 7.593, c 7.600, α 61.4, β 90.0, γ 89.6
Eu 0.221 0.621 0.377
As 0.986 0.477 0.027
As 0.995 0.972 0.524
As 0.500 0.257 0.742
W 0.018 0.118 0.883
W 0.480 0.628 0.895
W 0.484 0.103 0.371
O 0.460 0.899 0.330
O 0.474 0.873 0.689
O 0.488 0.495 0.702
O 0.472 0.297 0.505
O 0.495 0.309 0.127
O 0.445 0.669 0.099
O 0.194 0.574 0.880
O 0.327 0.102 0.908
O 0.192 0.126 0.401
O 0.078 0.347 0.656
O 0.773 0.601 0.895
O 0.773 0.098 0.424
O 0.972 0.246 0.051
O 0.054 0.890 0.113
O 0.010 0.946 0.755
O 0.004 0.486 0.236
O 0.720 0.135 0.848
O 0.010 0.762 0.517
Eu has 7 O at 2.28–2.70 Å (uncounted ones from 2.78); As has 4 O at 1.63–1.69 Å; W has 6 O at 1.73–2.21 Å.
Volume 13.14 Å³/atom. Energy +27.8 meV/atom.
By those neighbours, no two Eu share an anion; no two As share an anion; the W polyhedra share corners with one another and form isolated groups and chains. All the bonds between cations and anions together form a three-dimensional network.

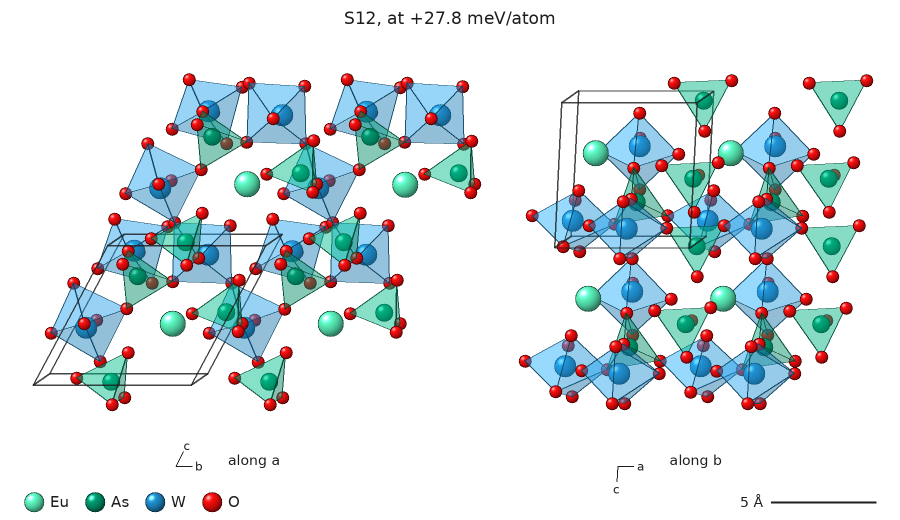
S12, at +27.8 meV/atom, seen along a (left) and along b (right), with its conventional cell outlined. Polyhedra are drawn round As and W, and the bonds of Eu are left out.

S13, with 50 atoms in the cell that was calculated:
P1; a 7.423, b 10.516, c 10.517, α 60.3, β 86.6, γ 86.1
Eu 0.592 0.669 0.678
Eu 0.501 0.325 0.337
As 0.273 0.766 0.391
As 0.242 0.234 0.671
As 0.228 0.105 0.252
As 0.800 0.988 0.556
As 0.790 0.570 0.400
As 0.774 0.437 0.998
W 0.781 0.796 0.924
W 0.842 0.306 0.766
W 0.186 0.380 0.885
W 0.162 0.871 0.765
W 0.866 0.918 0.268
W 0.146 0.667 0.160
O 0.689 0.612 0.929
O 0.270 0.055 0.728
O 0.278 0.218 0.076
O 0.312 0.712 0.263
O 0.754 0.893 0.471
O 0.757 0.500 0.584
O 0.350 0.815 0.695
O 0.710 0.041 0.154
O 0.406 0.665 0.527
O 0.601 0.845 0.999
O 0.679 0.193 0.783
O 0.351 0.503 0.850
O 0.721 0.747 0.341
O 0.226 0.789 0.971
O 0.303 0.260 0.809
O 0.712 0.426 0.849
O 0.697 0.867 0.719
O 0.352 0.943 0.295
O 0.006 0.867 0.156
O 0.018 0.726 0.815
O 0.927 0.945 0.854
O 0.060 0.777 0.439
O 0.050 0.477 0.732
O 0.970 0.214 0.926
O 0.357 0.338 0.523
O 0.296 0.164 0.357
O 0.704 0.152 0.485
O 0.264 0.508 0.187
O 0.667 0.497 0.331
O 0.668 0.327 0.149
O 0.001 0.417 0.012
O 0.023 0.991 0.584
O 0.007 0.071 0.271
O 0.011 0.563 0.355
O 0.920 0.663 0.087
O 0.016 0.276 0.639
Eu has 6 or 8 O at 2.18–2.63 Å; As has 4 O at 1.62–1.74 Å; W has 5 or 6 O at 1.69–2.26 Å (uncounted ones from 2.31).
Volume 14.23 Å³/atom. Energy +28.2 meV/atom.
By those neighbours, no two Eu share an anion; the As polyhedra share corners with one another and form isolated groups; the W polyhedra share corners with one another and form isolated groups. All the bonds between cations and anions together form a three-dimensional network.

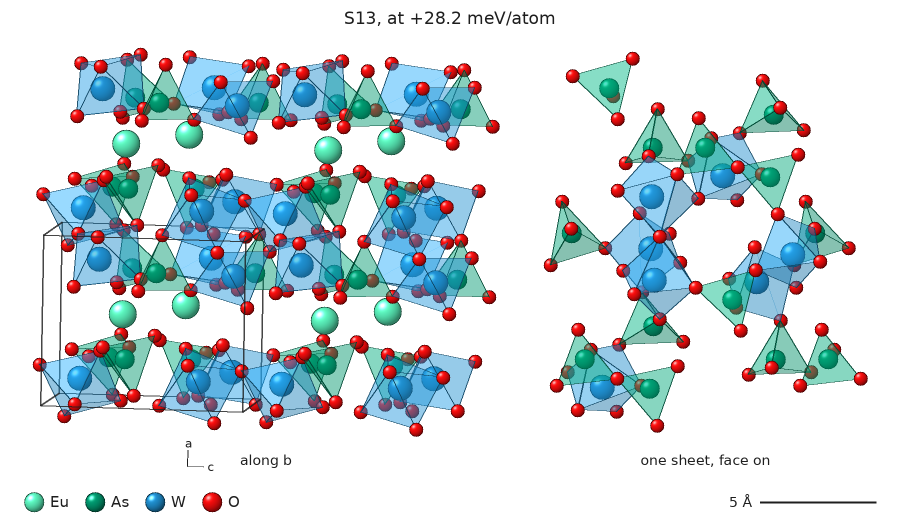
S13, at +28.2 meV/atom, seen along b (left) and as one sheet, face on (right), with its conventional cell outlined. Polyhedra are drawn round As and W, and the bonds of Eu are left out.

S14, with 50 atoms in the cell that was calculated:
P1; a 6.421, b 7.441, c 15.262, α 85.6, β 89.4, γ 64.9
Eu 0.601 0.311 0.917
Eu 0.096 0.328 0.413
As 0.285 0.438 0.701
As 0.994 0.961 0.752
As 0.495 0.968 0.577
As 0.393 0.481 0.221
As 0.032 0.967 0.256
As 0.535 0.954 0.078
W 0.817 0.365 0.657
W 0.577 0.827 0.803
W 0.078 0.826 0.532
W 0.849 0.346 0.150
W 0.581 0.829 0.305
W 0.104 0.805 0.035
O 0.389 0.800 0.562
O 0.132 0.303 0.695
O 0.896 0.795 0.790
O 0.763 0.866 0.538
O 0.266 0.856 0.788
O 0.532 0.340 0.643
O 0.520 0.024 0.867
O 0.946 0.011 0.961
O 0.339 0.188 0.528
O 0.840 0.192 0.785
O 0.347 0.444 0.804
O 0.648 0.617 0.877
O 0.131 0.663 0.650
O 0.972 0.042 0.643
O 0.857 0.415 0.547
O 0.697 0.591 0.704
O 0.219 0.603 0.973
O 0.528 0.979 0.685
O 0.385 0.841 0.035
O 0.090 0.387 0.161
O 0.862 0.854 0.278
O 0.815 0.791 0.074
O 0.284 0.806 0.302
O 0.575 0.273 0.178
O 0.458 0.024 0.369
O 0.031 0.035 0.459
O 0.465 0.173 0.027
O 0.952 0.197 0.289
O 0.296 0.439 0.316
O 0.733 0.618 0.376
O 0.203 0.672 0.157
O 0.004 0.045 0.145
O 0.778 0.393 0.038
O 0.625 0.562 0.216
O 0.153 0.627 0.468
O 0.471 0.962 0.186
Eu has 8 O at 2.24–2.69 Å; As has 4 O at 1.63–1.83 Å; W has 5 or 6 O at 1.72–2.28 Å (uncounted ones from 2.28).
Volume 13.17 Å³/atom. Energy +28.4 meV/atom.
By those neighbours, no two Eu share an anion; no two As share an anion; the W polyhedra share corners with one another and form isolated groups. All the bonds between cations and anions together form a three-dimensional network.

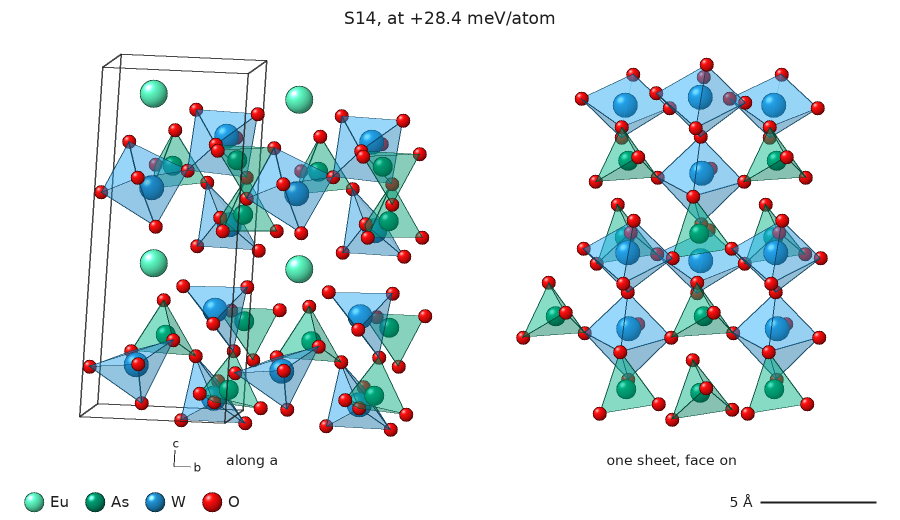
S14, at +28.4 meV/atom, seen along a (left) and as one sheet, face on (right), with its conventional cell outlined. Polyhedra are drawn round As and W, and the bonds of Eu are left out.

S15, with 50 atoms in the cell that was calculated:
P1; a 6.420, b 7.425, c 15.222, α 89.0, β 89.6, γ 64.8
Eu 0.587 0.781 0.500
Eu 0.069 0.854 0.997
As 0.983 0.444 0.337
As 0.467 0.477 0.163
As 0.764 0.938 0.214
As 0.376 0.983 0.803
As 0.009 0.481 0.840
As 0.521 0.440 0.662
W 0.297 0.860 0.260
W 0.569 0.293 0.383
W 0.048 0.353 0.111
W 0.834 0.842 0.730
W 0.554 0.347 0.888
W 0.093 0.284 0.619
O 0.368 0.319 0.123
O 0.015 0.832 0.273
O 0.876 0.273 0.350
O 0.738 0.380 0.129
O 0.253 0.331 0.377
O 0.611 0.802 0.222
O 0.525 0.494 0.450
O 0.933 0.487 0.551
O 0.311 0.716 0.129
O 0.830 0.655 0.386
O 0.340 0.892 0.370
O 0.650 0.085 0.450
O 0.176 0.096 0.211
O 0.012 0.481 0.229
O 0.823 0.960 0.111
O 0.610 0.153 0.265
O 0.209 0.079 0.552
O 0.450 0.534 0.272
O 0.376 0.317 0.620
O 0.185 0.165 0.740
O 0.834 0.375 0.862
O 0.802 0.275 0.658
O 0.258 0.322 0.885
O 0.563 0.768 0.760
O 0.430 0.544 0.960
O 0.986 0.558 0.042
O 0.452 0.652 0.610
O 0.930 0.715 0.873
O 0.277 0.949 0.898
O 0.710 0.139 0.954
O 0.605 0.067 0.796
O 0.991 0.539 0.728
O 0.766 0.877 0.619
O 0.077 0.880 0.742
O 0.111 0.153 0.042
O 0.451 0.465 0.770
Eu has 8 O at 2.26–2.62 Å; As has 4 O at 1.63–1.83 Å; W has 5 or 6 O at 1.71–2.26 Å (uncounted ones from 2.28).
Volume 13.13 Å³/atom. Energy +30.5 meV/atom.
By those neighbours, no two Eu share an anion; no two As share an anion; no two W share an anion. All the bonds between cations and anions together form a three-dimensional network.

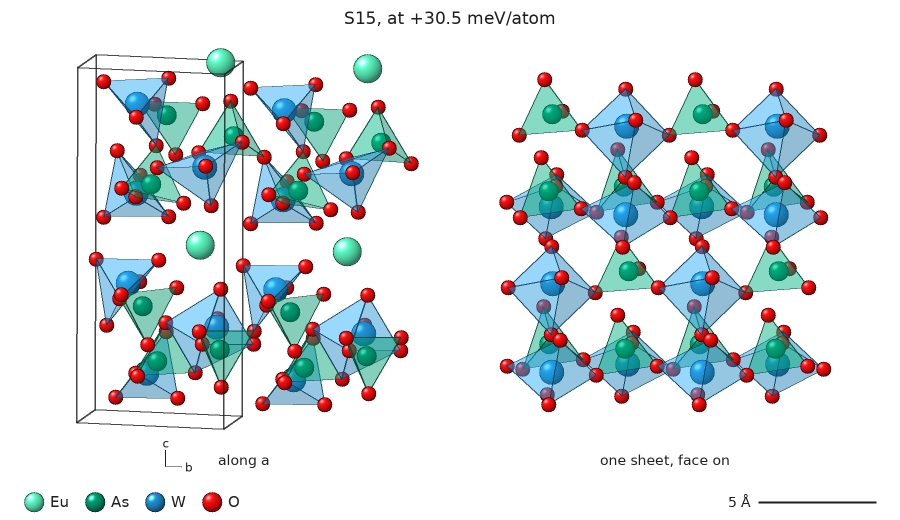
S15, at +30.5 meV/atom, seen along a (left) and as one sheet, face on (right), with its conventional cell outlined. Polyhedra are drawn round As and W, and the bonds of Eu are left out.

S16, with 25 atoms in the cell that was calculated:
P1; a 6.098, b 7.671, c 8.512, α 91.6, β 101.8, γ 112.8
Eu 0.499 0.587 0.457
As 0.954 0.665 0.199
As 0.562 0.428 0.874
As 0.068 0.973 0.681
W 0.238 0.142 0.113
W 0.616 0.110 0.584
W 0.566 0.975 0.949
O 0.878 0.755 0.614
O 0.525 0.898 0.738
O 0.459 0.509 0.713
O 0.839 0.589 0.991
O 0.480 0.763 0.024
O 0.947 0.138 0.686
O 0.119 0.900 0.191
O 0.904 0.082 0.012
O 0.217 0.979 0.877
O 0.279 0.280 0.286
O 0.537 0.130 0.126
O 0.347 0.354 0.984
O 0.677 0.326 0.507
O 0.717 0.630 0.273
O 0.570 0.937 0.430
O 0.142 0.572 0.285
O 0.638 0.246 0.826
O 0.269 0.062 0.564
Eu has 7 O at 2.21–2.62 Å; As has 4 O at 1.62–1.76 Å; W has 5 or 6 O at 1.70–2.24 Å (uncounted ones from 2.28).
Volume 14.28 Å³/atom. Energy +30.5 meV/atom.
By those neighbours, no two Eu share an anion; the As polyhedra share corners with one another and form isolated groups; the W polyhedra share corners with one another and form chains. All the bonds between cations and anions together form a three-dimensional network.

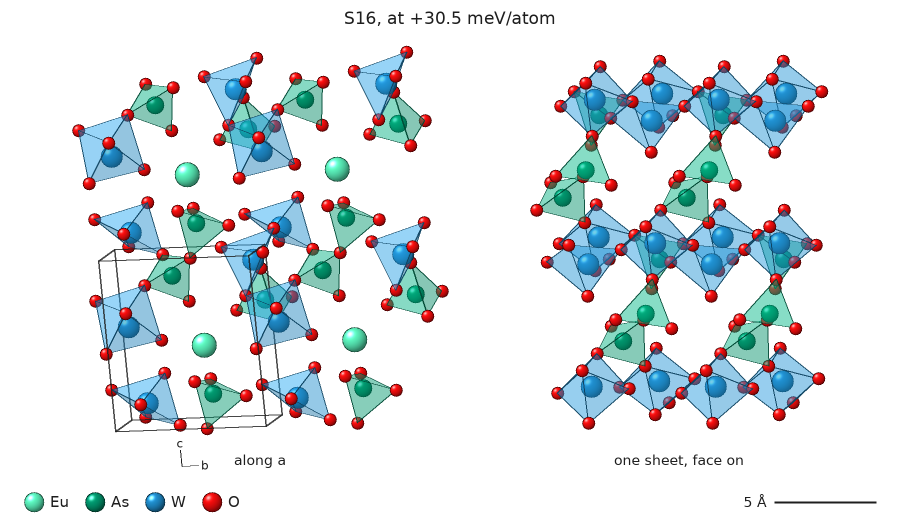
S16, at +30.5 meV/atom, seen along a (left) and as one sheet, face on (right), with its conventional cell outlined. Polyhedra are drawn round As and W, and the bonds of Eu are left out.

S17, with 50 atoms in the cell that was calculated:
P1; a 6.353, b 7.264, c 15.493, α 88.1, β 87.6, γ 65.1
Eu 0.578 0.335 0.920
Eu 0.137 0.305 0.420
As 0.293 0.439 0.705
As 0.991 0.968 0.752
As 0.528 0.954 0.582
As 0.252 0.453 0.191
As 0.492 0.975 0.081
As 0.794 0.379 0.137
W 0.831 0.362 0.658
W 0.570 0.840 0.804
W 0.115 0.803 0.535
W 0.083 0.946 0.243
W 0.616 0.775 0.307
W 0.061 0.832 0.027
O 0.416 0.782 0.569
O 0.145 0.295 0.697
O 0.895 0.802 0.794
O 0.799 0.837 0.539
O 0.264 0.868 0.782
O 0.546 0.340 0.644
O 0.496 0.054 0.866
O 0.916 0.023 0.952
O 0.382 0.168 0.530
O 0.833 0.207 0.785
O 0.343 0.460 0.805
O 0.627 0.640 0.878
O 0.136 0.657 0.653
O 0.981 0.037 0.644
O 0.887 0.404 0.551
O 0.707 0.596 0.708
O 0.182 0.612 0.971
O 0.554 0.982 0.687
O 0.341 0.871 0.028
O 0.097 0.369 0.130
O 0.858 0.864 0.269
O 0.781 0.817 0.077
O 0.320 0.757 0.305
O 0.543 0.317 0.178
O 0.474 0.002 0.363
O 0.072 0.012 0.467
O 0.459 0.185 0.031
O 0.005 0.158 0.305
O 0.190 0.448 0.294
O 0.759 0.601 0.387
O 0.188 0.697 0.151
O 0.952 0.100 0.138
O 0.719 0.442 0.037
O 0.719 0.562 0.213
O 0.209 0.593 0.470
O 0.405 0.966 0.187
Eu has 8 O at 2.25–2.58 Å; As has 4 or 5 O at 1.63–1.91 Å; W has 5 or 6 O at 1.71–2.25 Å (uncounted ones from 2.31).
Volume 12.96 Å³/atom. Energy +31.0 meV/atom.
By those neighbours, no two Eu share an anion; the As polyhedra share corners with one another and form isolated groups and chains; the W polyhedra share corners with one another and form isolated groups and chains. All the bonds between cations and anions together form a three-dimensional network.

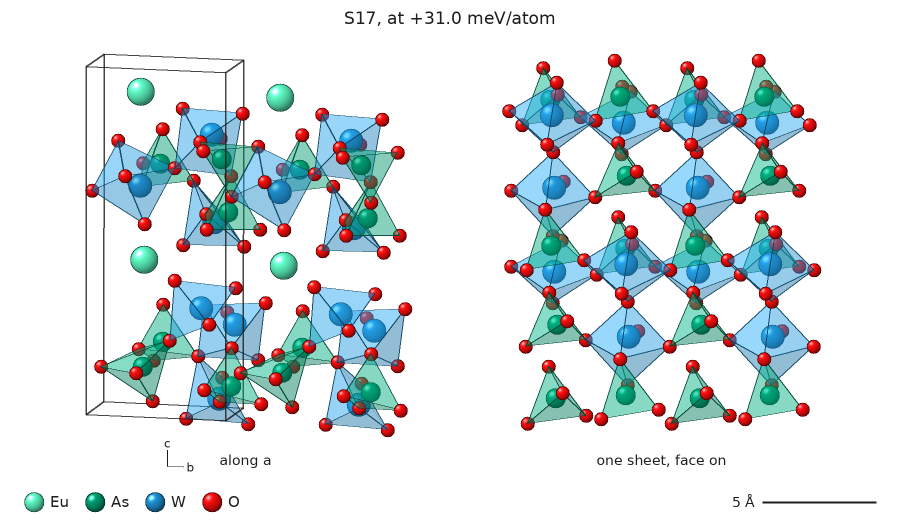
S17, at +31.0 meV/atom, seen along a (left) and as one sheet, face on (right), with its conventional cell outlined. Polyhedra are drawn round As and W, and the bonds of Eu are left out.

S18, with 25 atoms in the cell that was calculated:
P1; a 6.512, b 7.546, c 7.689, α 74.6, β 86.0, γ 65.7
Eu 0.559 0.931 0.148
As 0.341 0.951 0.602
As 0.575 0.490 0.354
As 0.108 0.378 0.867
W 0.790 0.029 0.658
W 0.043 0.578 0.400
W 0.566 0.450 0.916
O 0.855 0.460 0.961
O 0.075 0.045 0.675
O 0.335 0.559 0.467
O 0.239 0.528 0.880
O 0.715 0.618 0.401
O 0.465 0.106 0.612
O 0.135 0.401 0.281
O 0.587 0.241 0.091
O 0.259 0.139 0.963
O 0.734 0.245 0.414
O 0.334 0.949 0.389
O 0.945 0.807 0.230
O 0.481 0.732 0.755
O 0.663 0.322 0.747
O 0.767 0.924 0.885
O 0.891 0.823 0.569
O 0.502 0.607 0.133
O 0.048 0.419 0.648
Eu has 7 O at 2.23–2.65 Å; As has 4 O at 1.64–1.70 Å; W has 5 or 6 O at 1.70–2.22 Å (uncounted ones from 2.29).
Volume 13.27 Å³/atom. Energy +31.1 meV/atom.
By those neighbours, no two Eu share an anion; no two As share an anion; no two W share an anion. All the bonds between cations and anions together form a three-dimensional network.

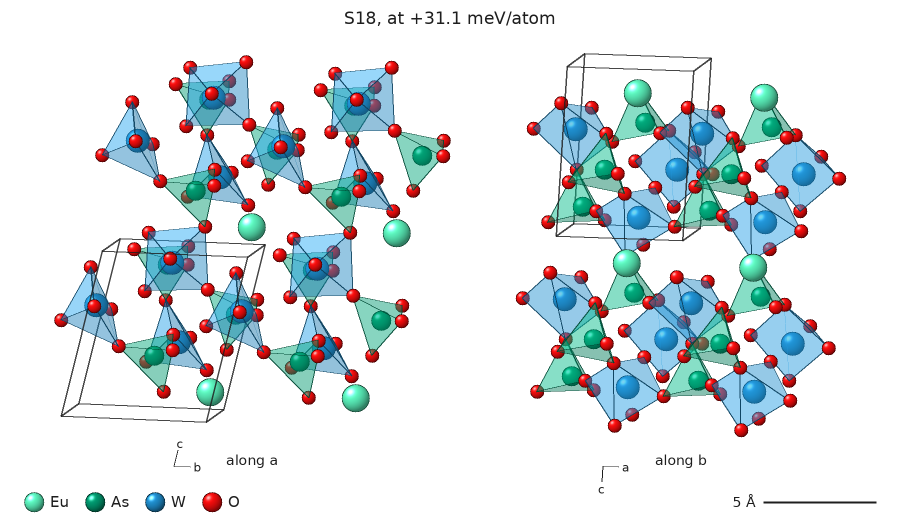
S18, at +31.1 meV/atom, seen along a (left) and along b (right), with its conventional cell outlined. Polyhedra are drawn round As and W, and the bonds of Eu are left out.

S19, with 25 atoms in the cell that was calculated:
Cm; a 7.644, b 13.050, c 6.511, α 90.0, β 90.3, γ 90.0
Eu 2a 0.566 0.000 0.787
As 4b 0.725 0.249 0.002
As 2a 0.326 0.000 0.353
W 2a 0.096 0.000 0.987
W 4b 0.303 0.743 0.510
O 4b 0.766 0.886 0.554
O 4b 0.584 0.716 0.506
O 4b 0.407 0.900 0.489
O 4b 0.353 0.776 0.796
O 2a 0.220 0.000 0.764
O 2a 0.378 0.000 0.101
O 4b 0.346 0.750 0.220
O 4b 0.592 0.350 0.021
O 2a 0.880 0.000 0.908
O 4b 0.626 0.139 0.980
O 2a 0.107 0.000 0.306
Eu has 9 O at 2.26–2.65 Å; As has 4 O at 1.63–1.70 Å; W has 6 O at 1.72–2.27 Å.
Volume 12.99 Å³/atom. Energy +31.2 meV/atom.
By those neighbours, no two Eu share an anion; no two As share an anion; the W polyhedra share corners with one another and form isolated groups and chains. All the bonds between cations and anions together form a three-dimensional network.

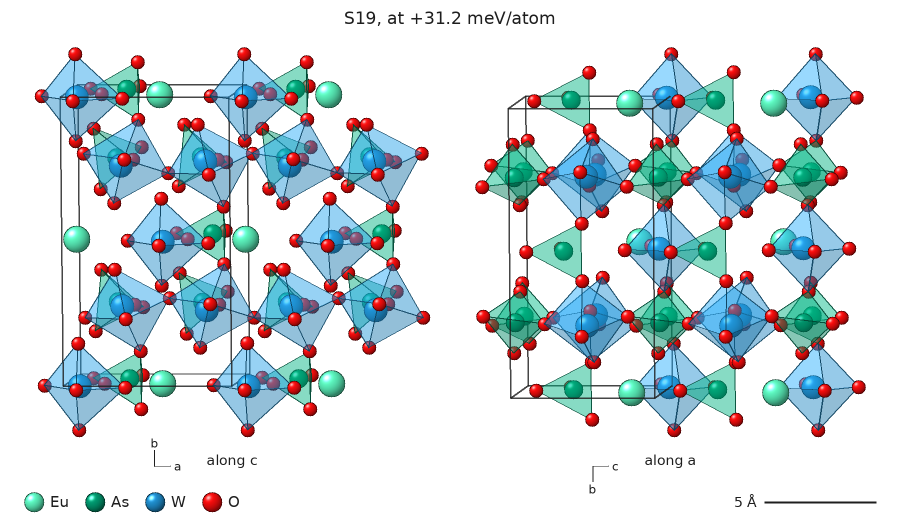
S19, at +31.2 meV/atom, seen along c (left) and along a (right), with its conventional cell outlined. Polyhedra are drawn round As and W, and the bonds of Eu are left out.

S20, with 25 atoms in the cell that was calculated:
P1; a 6.428, b 7.652, c 7.994, α 79.2, β 80.9, γ 80.0
Eu 0.953 0.483 0.461
As 0.441 0.025 0.977
As 0.784 0.588 0.887
As 0.009 0.010 0.645
W 0.926 0.905 0.084
W 0.548 0.298 0.247
W 0.533 0.883 0.588
O 0.065 0.189 0.510
O 0.474 0.071 0.763
O 0.910 0.468 0.741
O 0.672 0.456 0.059
O 0.414 0.208 0.068
O 0.238 0.858 0.641
O 0.821 0.103 0.169
O 0.222 0.924 0.043
O 0.919 0.053 0.842
O 0.960 0.744 0.268
O 0.628 0.875 0.075
O 0.962 0.693 0.947
O 0.609 0.699 0.484
O 0.698 0.352 0.389
O 0.500 0.071 0.412
O 0.303 0.423 0.306
O 0.570 0.723 0.814
O 0.840 0.900 0.579
Eu has 6 O at 2.19–2.52 Å; As has 4 O at 1.63–1.71 Å; W has 6 O at 1.73–2.19 Å.
Volume 15.09 Å³/atom. Energy +31.5 meV/atom.
By those neighbours, no two Eu share an anion; no two As share an anion; the W polyhedra share corners with one another and form isolated groups. All the bonds between cations and anions together form a three-dimensional network.

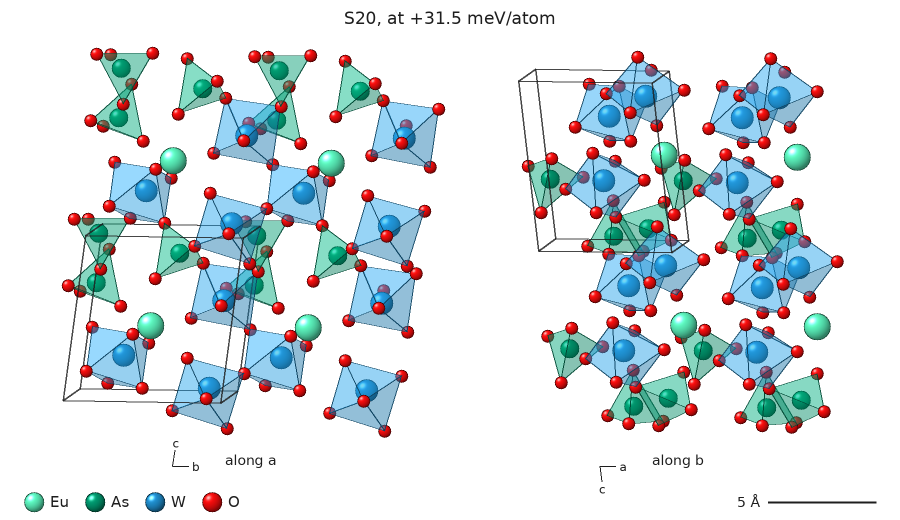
S20, at +31.5 meV/atom, seen along a (left) and along b (right), with its conventional cell outlined. Polyhedra are drawn round As and W, and the bonds of Eu are left out.

S21, with 50 atoms in the cell that was calculated:
P1; a 7.444, b 9.891, c 10.077, α 99.6, β 106.6, γ 106.1
Eu 0.948 0.939 0.100
Eu 0.939 0.433 0.601
As 0.575 0.066 0.555
As 0.590 0.630 0.472
As 0.060 0.069 0.804
As 0.070 0.362 0.954
As 0.608 0.568 0.051
As 0.595 0.126 0.960
W 0.979 0.849 0.481
W 0.450 0.825 0.220
W 0.445 0.800 0.736
W 0.995 0.544 0.243
W 0.442 0.319 0.715
W 0.452 0.299 0.224
O 0.418 0.963 0.855
O 0.918 0.676 0.345
O 0.456 0.960 0.383
O 0.456 0.662 0.573
O 0.402 0.138 0.581
O 0.936 0.965 0.632
O 0.655 0.923 0.185
O 0.656 0.317 0.372
O 0.824 0.643 0.563
O 0.787 0.188 0.572
O 0.018 0.959 0.368
O 0.231 0.351 0.616
O 0.215 0.852 0.578
O 0.603 0.956 0.664
O 0.058 0.968 0.915
O 0.269 0.182 0.804
O 0.249 0.168 0.234
O 0.651 0.774 0.397
O 0.441 0.481 0.338
O 0.937 0.186 0.847
O 0.487 0.479 0.880
O 0.490 0.167 0.083
O 0.454 0.644 0.103
O 0.961 0.407 0.073
O 0.637 0.415 0.666
O 0.644 0.796 0.876
O 0.806 0.105 0.046
O 0.842 0.679 0.084
O 0.065 0.466 0.845
O 0.247 0.854 0.109
O 0.286 0.357 0.057
O 0.670 0.454 0.154
O 0.033 0.449 0.372
O 0.236 0.662 0.269
O 0.235 0.661 0.727
O 0.630 0.250 0.866
Eu has 8 O at 2.25–2.61 Å; As has 4 O at 1.63–1.73 Å; W has 5 or 6 O at 1.72–2.26 Å, not counting any longer bonds.
Volume 13.16 Å³/atom. Energy +31.9 meV/atom.

S22, with 50 atoms in the cell that was calculated:
P1; a 7.330, b 7.634, c 11.829, α 88.7, β 79.7, γ 88.2
Eu 0.921 0.839 0.028
Eu 0.422 0.838 0.506
As 0.895 0.418 0.172
As 0.270 0.514 0.310
As 0.526 0.157 0.044
As 0.398 0.426 0.672
As 0.735 0.657 0.841
As 0.033 0.163 0.547
W 0.568 0.322 0.410
W 0.387 0.591 0.012
W 0.162 0.076 0.267
W 0.034 0.305 0.896
W 0.913 0.613 0.539
W 0.653 0.081 0.758
O 0.999 0.142 0.410
O 0.886 0.337 0.043
O 0.528 0.371 0.063
O 0.331 0.080 0.123
O 0.053 0.558 0.374
O 0.703 0.341 0.256
O 0.624 0.704 0.998
O 0.289 0.926 0.339
O 0.703 0.044 0.077
O 0.439 0.583 0.380
O 0.896 0.632 0.166
O 0.754 0.760 0.489
O 0.081 0.322 0.212
O 0.338 0.295 0.322
O 0.590 0.096 0.430
O 0.733 0.419 0.477
O 0.005 0.958 0.209
O 0.525 0.557 0.851
O 0.503 0.119 0.905
O 0.377 0.346 0.543
O 0.796 0.616 0.693
O 0.842 0.069 0.627
O 0.245 0.774 0.995
O 0.210 0.353 0.761
O 0.105 0.735 0.549
O 0.774 0.884 0.828
O 0.215 0.055 0.577
O 0.935 0.587 0.884
O 0.413 0.638 0.655
O 0.313 0.609 0.180
O 0.580 0.307 0.705
O 0.848 0.249 0.826
O 0.099 0.093 0.929
O 0.228 0.435 0.972
O 0.502 0.962 0.698
O 0.016 0.374 0.580
Eu has 7 or 8 O at 2.21–2.65 Å; As has 4 or 5 O at 1.63–1.93 Å; W has 5 or 6 O at 1.71–2.26 Å (uncounted ones from 2.33).
Volume 13.02 Å³/atom. Energy +32.0 meV/atom.

S23, with 50 atoms in the cell that was calculated:
R3c; a 17.966, b 17.966, c 7.218, α 90.0, β 90.0, γ 120.0
Eu 6a 0.000 0.000 0.109
As 18b 0.842 0.491 0.739
W 18b 0.132 0.838 0.661
O 18b 0.953 0.898 0.354
O 18b 0.847 0.624 0.238
O 18b 0.568 0.496 0.342
O 18b 0.928 0.658 0.909
O 18b 0.049 0.878 0.587
O 18b 0.108 0.641 0.898
Eu has 9 O at 2.38–2.75 Å; As has 4 O at 1.65–1.72 Å; W has 6 O at 1.70–2.18 Å.
Volume 13.45 Å³/atom. Energy +32.2 meV/atom.

S24, with 50 atoms in the cell that was calculated:
P21; a 9.144, b 7.349, c 9.462, α 90.0, β 94.1, γ 90.0
Eu 2a 0.579 0.082 0.387
As 2a 0.761 0.818 0.766
As 2a 0.799 0.834 0.208
As 2a 0.299 0.742 0.304
W 2a 0.479 0.836 0.987
W 2a 0.973 0.315 0.484
W 2a 0.976 0.533 0.008
O 2a 0.656 0.274 0.863
O 2a 0.902 0.767 0.650
O 2a 0.855 0.631 0.156
O 2a 0.879 0.009 0.128
O 2a 0.366 0.179 0.318
O 2a 0.429 0.818 0.426
O 2a 0.620 0.258 0.164
O 2a 0.436 0.073 0.985
O 2a 0.806 0.242 0.402
O 2a 0.383 0.370 0.811
O 2a 0.685 0.015 0.648
O 2a 0.884 0.993 0.842
O 2a 0.925 0.306 0.992
O 2a 0.845 0.640 0.878
O 2a 0.654 0.878 0.910
O 2a 0.129 0.822 0.327
O 2a 0.032 0.054 0.545
O 2a 0.832 0.864 0.382
Eu has 6 O at 2.13–2.53 Å; As has 4 or 6 O at 1.66–1.93 Å; W has 6 O at 1.73–2.23 Å.
Volume 12.68 Å³/atom. Energy +32.6 meV/atom.

S25, with 50 atoms in the cell that was calculated:
P1; a 6.428, b 10.292, c 11.064, α 92.1, β 106.0, γ 107.1
Eu 0.046 0.050 0.886
Eu 0.059 0.551 0.384
As 0.384 0.826 0.243
As 0.664 0.039 0.548
As 0.138 0.214 0.367
As 0.274 0.348 0.767
As 0.665 0.543 0.046
As 0.127 0.715 0.865
W 0.816 0.336 0.633
W 0.094 0.927 0.527
W 0.573 0.183 0.250
W 0.863 0.837 0.152
W 0.087 0.426 0.027
W 0.569 0.686 0.751
O 0.861 0.140 0.281
O 0.118 0.311 0.616
O 0.408 0.936 0.540
O 0.290 0.193 0.269
O 0.785 0.943 0.485
O 0.469 0.991 0.303
O 0.127 0.962 0.686
O 0.718 0.863 0.780
O 0.206 0.378 0.412
O 0.806 0.123 0.695
O 0.352 0.718 0.346
O 0.015 0.748 0.496
O 0.993 0.903 0.312
O 0.673 0.189 0.479
O 0.894 0.972 0.062
O 0.555 0.805 0.157
O 0.452 0.643 0.591
O 0.197 0.119 0.485
O 0.854 0.641 0.772
O 0.130 0.800 0.133
O 0.406 0.442 0.039
O 0.288 0.701 0.771
O 0.780 0.439 0.986
O 0.475 0.500 0.811
O 0.129 0.465 0.186
O 0.725 0.360 0.279
O 0.189 0.876 0.920
O 0.809 0.621 0.197
O 0.319 0.224 0.847
O 0.008 0.247 0.999
O 0.041 0.392 0.804
O 0.693 0.694 0.982
O 0.851 0.470 0.541
O 0.578 0.327 0.679
O 0.466 0.142 0.089
O 0.176 0.615 0.978
Eu has 7 O at 2.24–2.59 Å; As has 4 O at 1.63–1.82 Å; W has 5 or 6 O at 1.71–2.27 Å (uncounted ones from 2.31).
Volume 13.35 Å³/atom. Energy +33.3 meV/atom.

S26, with 25 atoms in the cell that was calculated:
P1; a 6.363, b 7.647, c 7.657, α 61.1, β 88.6, γ 88.4
Eu 0.232 0.032 0.002
As 0.014 0.424 0.967
As 0.977 0.948 0.624
As 0.488 0.417 0.638
W 0.007 0.570 0.471
W 0.499 0.604 0.959
W 0.488 0.090 0.428
O 0.499 0.992 0.267
O 0.525 0.790 0.707
O 0.483 0.370 0.878
O 0.439 0.188 0.669
O 0.468 0.346 0.252
O 0.473 0.759 0.066
O 0.029 0.365 0.778
O 0.308 0.595 0.511
O 0.209 0.026 0.503
O 0.706 0.523 0.511
O 0.788 0.518 0.012
O 0.778 0.097 0.480
O 0.068 0.197 0.147
O 0.019 0.797 0.247
O 0.988 0.963 0.830
O 0.198 0.585 0.958
O 0.052 0.394 0.398
O 0.945 0.726 0.642
Eu has 7 O at 2.27–2.61 Å; As has 4 O at 1.64–1.71 Å; W has 5 or 6 O at 1.70–2.27 Å (uncounted ones from 2.32).
Volume 13.04 Å³/atom. Energy +33.5 meV/atom.

S27, with 50 atoms in the cell that was calculated:
P21; a 9.124, b 7.356, c 9.481, α 90.0, β 94.0, γ 90.0
Eu 2a 0.079 0.078 0.888
As 2a 0.260 0.818 0.267
As 2a 0.301 0.833 0.711
As 2a 0.798 0.742 0.804
W 2a 0.986 0.788 0.489
W 2a 0.473 0.315 0.983
W 2a 0.476 0.532 0.508
O 2a 0.158 0.279 0.362
O 2a 0.403 0.769 0.153
O 2a 0.357 0.630 0.657
O 2a 0.382 0.007 0.631
O 2a 0.866 0.180 0.820
O 2a 0.928 0.817 0.926
O 2a 0.125 0.247 0.662
O 2a 0.940 0.065 0.487
O 2a 0.305 0.241 0.903
O 2a 0.881 0.366 0.310
O 2a 0.186 0.015 0.149
O 2a 0.382 0.994 0.345
O 2a 0.424 0.305 0.494
O 2a 0.343 0.640 0.380
O 2a 0.148 0.879 0.408
O 2a 0.628 0.821 0.827
O 2a 0.533 0.054 0.043
O 2a 0.332 0.864 0.884
Eu has 7 O at 2.14–2.64 Å; As has 4 or 6 O at 1.66–1.93 Å; W has 6 O at 1.73–2.26 Å.
Volume 12.70 Å³/atom. Energy +33.9 meV/atom.

S28, with 50 atoms in the cell that was calculated:
P1; a 7.436, b 10.440, c 10.557, α 118.9, β 93.2, γ 90.5
Eu 0.709 0.639 0.328
Eu 0.494 0.336 0.673
As 0.289 0.407 0.238
As 0.227 0.672 0.762
As 0.239 0.244 0.902
As 0.818 0.551 0.996
As 0.787 0.389 0.433
As 0.746 0.988 0.570
W 0.786 0.912 0.206
W 0.821 0.760 0.704
W 0.155 0.891 0.617
W 0.173 0.783 0.126
W 0.876 0.267 0.083
W 0.144 0.172 0.344
O 0.707 0.892 0.386
O 0.258 0.764 0.942
O 0.273 0.070 0.788
O 0.311 0.299 0.316
O 0.780 0.456 0.087
O 0.740 0.570 0.518
O 0.359 0.722 0.178
O 0.710 0.147 0.972
O 0.436 0.545 0.314
O 0.600 0.984 0.169
O 0.668 0.769 0.821
O 0.297 0.886 0.495
O 0.741 0.367 0.263
O 0.229 0.996 0.218
O 0.288 0.784 0.696
O 0.678 0.842 0.593
O 0.709 0.699 0.122
O 0.353 0.283 0.064
O 0.004 0.170 0.152
O 0.025 0.808 0.263
O 0.921 0.867 0.060
O 0.079 0.451 0.222
O 0.992 0.742 0.510
O 0.966 0.916 0.795
O 0.341 0.524 0.683
O 0.316 0.357 0.850
O 0.720 0.475 0.833
O 0.253 0.196 0.503
O 0.651 0.298 0.480
O 0.625 0.130 0.652
O 0.969 0.029 0.613
O 0.037 0.591 0.995
O 0.017 0.260 0.931
O 0.006 0.360 0.447
O 0.924 0.083 0.345
O 0.001 0.632 0.719
Eu has 6 or 8 O at 2.21–2.61 Å; As has 4 O at 1.62–1.75 Å; W has 5 or 6 O at 1.69–2.26 Å (uncounted ones from 2.28).
Volume 14.32 Å³/atom. Energy +34.1 meV/atom.

S29, with 25 atoms in the cell that was calculated:
P1; a 6.368, b 7.691, c 7.695, α 119.9, β 91.8, γ 90.2
Eu 0.752 0.974 0.011
As 0.985 0.586 0.003
As 0.524 0.581 0.659
As 0.506 0.879 0.356
W 0.997 0.448 0.487
W 0.002 0.978 0.543
W 0.496 0.401 0.971
O 0.496 0.993 0.224
O 0.436 0.260 0.718
O 0.543 0.631 0.899
O 0.581 0.808 0.700
O 0.563 0.637 0.249
O 0.525 0.218 0.043
O 0.987 0.636 0.812
O 0.702 0.409 0.518
O 0.708 0.988 0.526
O 0.296 0.479 0.532
O 0.210 0.501 0.048
O 0.278 0.890 0.468
O 0.938 0.819 0.196
O 0.980 0.253 0.239
O 0.009 0.027 0.788
O 0.811 0.404 0.959
O 0.966 0.662 0.462
O 0.036 0.218 0.566
Eu has 8 O at 2.29–2.75 Å; As has 4 O at 1.64–1.70 Å; W has 5 or 6 O at 1.72–2.20 Å, not counting any longer bonds.
Volume 13.06 Å³/atom. Energy +34.6 meV/atom.

S30, with 25 atoms in the cell that was calculated:
P1; a 7.358, b 7.515, c 7.574, α 79.8, β 62.9, γ 83.6
Eu 0.720 0.490 0.950
As 0.480 0.768 0.362
As 0.675 0.265 0.438
As 0.068 0.423 0.450
W 0.254 0.492 0.801
W 0.873 0.847 0.462
W 0.363 0.109 0.083
O 0.595 0.220 0.948
O 0.022 0.587 0.961
O 0.701 0.740 0.387
O 0.826 0.347 0.526
O 0.402 0.926 0.965
O 0.288 0.704 0.586
O 0.450 0.365 0.556
O 0.666 0.042 0.530
O 0.773 0.298 0.195
O 0.513 0.642 0.193
O 0.445 0.988 0.296
O 0.836 0.771 0.704
O 0.049 0.411 0.681
O 0.443 0.557 0.853
O 0.219 0.261 0.954
O 0.072 0.998 0.320
O 0.059 0.642 0.351
O 0.255 0.312 0.287
Eu has 7 O at 2.19–2.49 Å; As has 4 O at 1.63–1.74 Å; W has 5 or 6 O at 1.70–2.27 Å, not counting any longer bonds.
Volume 14.66 Å³/atom. Energy +35.0 meV/atom.

S31, with 50 atoms in the cell that was calculated:
P1; a 7.595, b 10.481, c 10.526, α 60.7, β 89.8, γ 84.8
Eu 0.397 0.329 0.339
Eu 0.495 0.679 0.668
As 0.728 0.159 0.188
As 0.726 0.615 0.204
As 0.763 0.800 0.880
As 0.185 0.027 0.534
As 0.195 0.446 0.973
As 0.237 0.571 0.451
W 0.214 0.208 0.719
W 0.124 0.702 0.095
W 0.834 0.163 0.631
W 0.154 0.090 0.182
W 0.864 0.807 0.356
W 0.859 0.335 0.852
O 0.308 0.390 0.551
O 0.725 0.978 0.766
O 0.711 0.689 0.316
O 0.694 0.274 0.004
O 0.230 0.120 0.355
O 0.225 0.508 0.093
O 0.645 0.236 0.516
O 0.319 0.968 0.186
O 0.565 0.188 0.275
O 0.389 0.143 0.840
O 0.291 0.802 0.005
O 0.580 0.500 0.235
O 0.275 0.267 0.081
O 0.782 0.222 0.777
O 0.671 0.775 0.039
O 0.252 0.575 0.288
O 0.294 0.141 0.574
O 0.728 0.984 0.211
O 0.018 0.138 0.024
O 0.978 0.300 0.541
O 0.070 0.067 0.789
O 0.923 0.187 0.236
O 0.927 0.547 0.196
O 0.005 0.806 0.166
O 0.671 0.701 0.824
O 0.750 0.789 0.505
O 0.283 0.861 0.621
O 0.732 0.494 0.728
O 0.315 0.526 0.830
O 0.376 0.666 0.479
O 0.024 0.621 0.467
O 0.967 0.035 0.564
O 0.040 0.917 0.344
O 0.980 0.445 0.934
O 0.077 0.341 0.763
O 0.984 0.754 0.917
Eu has 6 or 7 O at 2.20–2.60 Å (uncounted ones from 2.68); As has 4 O at 1.63–1.75 Å; W has 5 or 6 O at 1.69–2.27 Å (uncounted ones from 2.36).
Volume 14.54 Å³/atom. Energy +35.0 meV/atom.

S32, with 50 atoms in the cell that was calculated:
P21; a 9.159, b 7.366, c 9.478, α 90.0, β 94.2, γ 90.0
Eu 2a 0.076 0.062 0.886
As 2a 0.260 0.802 0.268
As 2a 0.298 0.814 0.708
As 2a 0.799 0.723 0.804
W 2a 0.978 0.819 0.488
W 2a 0.478 0.251 0.989
W 2a 0.477 0.516 0.507
O 2a 0.157 0.259 0.362
O 2a 0.402 0.760 0.154
O 2a 0.531 0.024 0.038
O 2a 0.355 0.613 0.653
O 2a 0.380 0.990 0.632
O 2a 0.864 0.162 0.818
O 2a 0.928 0.800 0.927
O 2a 0.119 0.241 0.663
O 2a 0.937 0.055 0.484
O 2a 0.692 0.708 0.099
O 2a 0.883 0.353 0.311
O 2a 0.183 0.997 0.151
O 2a 0.381 0.979 0.346
O 2a 0.346 0.623 0.377
O 2a 0.575 0.789 0.507
O 2a 0.154 0.858 0.413
O 2a 0.629 0.799 0.829
O 2a 0.331 0.836 0.882
Eu has 6 O at 2.13–2.54 Å; As has 4 or 6 O at 1.66–1.92 Å; W has 6 O at 1.73–2.23 Å.
Volume 12.76 Å³/atom. Energy +35.5 meV/atom.

S33, with 50 atoms in the cell that was calculated:
P1; a 7.610, b 9.821, c 10.045, α 84.0, β 67.9, γ 68.5
Eu 0.107 0.898 0.876
Eu 0.606 0.431 0.362
As 0.162 0.203 0.782
As 0.557 0.993 0.039
As 0.075 0.971 0.544
As 0.825 0.722 0.270
As 0.070 0.490 0.541
As 0.562 0.475 0.046
W 0.736 0.289 0.709
W 0.496 0.067 0.445
W 0.698 0.808 0.711
W 0.255 0.789 0.215
W 0.999 0.552 0.943
W 0.196 0.309 0.215
O 0.980 0.267 0.265
O 0.342 0.147 0.339
O 0.297 0.948 0.557
O 0.969 0.879 0.683
O 0.644 0.945 0.588
O 0.648 0.173 0.389
O 0.953 0.165 0.801
O 0.939 0.150 0.548
O 0.605 0.915 0.882
O 0.095 0.918 0.384
O 0.672 0.897 0.325
O 0.897 0.663 0.566
O 0.260 0.059 0.866
O 0.643 0.403 0.586
O 0.770 0.002 0.032
O 0.327 0.197 0.611
O 0.585 0.187 0.775
O 0.455 0.886 0.163
O 0.491 0.756 0.754
O 0.839 0.640 0.845
O 0.768 0.465 0.080
O 0.467 0.371 0.178
O 0.138 0.448 0.093
O 0.181 0.632 0.861
O 0.729 0.605 0.369
O 0.407 0.649 0.043
O 0.100 0.428 0.380
O 0.615 0.414 0.881
O 0.134 0.361 0.855
O 0.374 0.160 0.066
O 0.047 0.698 0.283
O 0.139 0.889 0.090
O 0.287 0.488 0.538
O 0.858 0.709 0.095
O 0.403 0.644 0.295
O 0.962 0.390 0.664
Eu has 7 or 8 O at 2.24–2.68 Å; As has 4 O at 1.63–1.70 Å; W has 5 or 6 O at 1.71–2.25 Å (uncounted ones from 2.33).
Volume 12.93 Å³/atom. Energy +35.7 meV/atom.

S34, with 25 atoms in the cell that was calculated:
P1; a 6.447, b 7.484, c 8.097, α 68.6, β 79.7, γ 68.5
Eu 0.441 0.904 0.152
As 0.344 0.949 0.599
As 0.636 0.453 0.505
As 0.088 0.372 0.847
W 0.800 0.002 0.679
W 0.074 0.603 0.385
W 0.518 0.469 0.935
O 0.827 0.455 0.928
O 0.088 0.009 0.706
O 0.380 0.586 0.429
O 0.218 0.521 0.866
O 0.748 0.642 0.392
O 0.481 0.091 0.623
O 0.152 0.440 0.268
O 0.540 0.224 0.078
O 0.213 0.132 0.951
O 0.781 0.247 0.446
O 0.315 0.998 0.389
O 0.064 0.839 0.230
O 0.493 0.706 0.696
O 0.646 0.328 0.727
O 0.731 0.899 0.905
O 0.901 0.809 0.588
O 0.447 0.629 0.063
O 0.076 0.411 0.630
Eu has 6 O at 2.17–2.57 Å; As has 4 O at 1.63–1.71 Å; W has 5 or 6 O at 1.69–2.19 Å, not counting any longer bonds.
Volume 13.52 Å³/atom. Energy +36.2 meV/atom.

S35, with 50 atoms in the cell that was calculated:
P1; a 6.390, b 7.383, c 15.309, α 94.0, β 92.2, γ 114.7
Eu 0.358 0.313 0.078
Eu 0.929 0.344 0.582
As 0.698 0.444 0.298
As 0.987 0.966 0.248
As 0.503 0.979 0.421
As 0.723 0.427 0.801
As 0.024 0.964 0.751
As 0.197 0.391 0.838
W 0.174 0.374 0.342
W 0.396 0.830 0.195
W 0.929 0.837 0.468
W 0.406 0.915 0.908
W 0.458 0.835 0.688
W 0.881 0.776 0.978
O 0.618 0.813 0.437
O 0.852 0.306 0.303
O 0.078 0.798 0.208
O 0.243 0.873 0.462
O 0.709 0.859 0.214
O 0.461 0.352 0.358
O 0.450 0.027 0.131
O 0.025 0.004 0.045
O 0.664 0.203 0.469
O 0.135 0.198 0.215
O 0.616 0.444 0.197
O 0.314 0.617 0.120
O 0.865 0.670 0.350
O 0.024 0.050 0.357
O 0.145 0.431 0.451
O 0.288 0.599 0.293
O 0.735 0.592 0.045
O 0.453 0.987 0.313
O 0.624 0.850 0.952
O 0.892 0.344 0.861
O 0.173 0.886 0.684
O 0.156 0.739 0.965
O 0.745 0.813 0.720
O 0.431 0.312 0.794
O 0.592 0.017 0.619
O 0.992 0.052 0.542
O 0.485 0.143 0.969
O 0.044 0.203 0.741
O 0.807 0.450 0.701
O 0.308 0.605 0.624
O 0.764 0.639 0.861
O 0.107 0.965 0.857
O 0.259 0.378 0.942
O 0.291 0.627 0.806
O 0.857 0.639 0.532
O 0.519 0.994 0.802
Eu has 7 or 8 O at 2.23–2.59 Å; As has 4 or 5 O at 1.63–1.94 Å; W has 5 or 6 O at 1.72–2.26 Å (uncounted ones from 2.32).
Volume 13.05 Å³/atom. Energy +36.6 meV/atom.

The lowest state's formation energy from the elements is -1.979 eV per atom. It lies at +36.2 meV/atom against the lowest mixture of the competing phases that were tried. At 0 K in this potential, EuAs3W3O18 is unstable against decomposition into WO3, EuAsO4 and As2O5.
